# Thermoelectric transport: LiErAlPbBr9, polymorph F1

The bands are VASP's, in r²SCAN, with a Hubbard U where the polymorph has one.

The nominal charges in LiErAlPbBr9 are Li +1, Er +3, Al +3, Pb +2 and Br -1.

## Thermoelectric transport in LiErAlPbBr9 (F1)

The values are those of state F1-1, which stands for the polymorph. The bands, and any rates of scattering, are those of the calculation of the carriers.

### From the bands alone

The Seebeck coefficient S is the mean entropy that a carrier takes with it, over its charge. It depends on how the time between collisions changes with energy, and not on its size, so with few carriers, all of one kind, the bands nearly settle it. Rigid bands are filled to each doping. Two simple models show how much it hangs on the scattering: one time for all carriers, and a rate in proportion to the density of states, as sound waves give. σ/τ is the conductivity for each second of that one time. A mean S is tr(σS)/tr σ, in which each direction counts by its conductivity, so off-diagonal terms can put it outside the three entries shown. The second model's rate can turn the sign of S, which is that model's doing and no prediction. Where heat excites about as many carriers as the doping gives, electrons and holes cancel in S, which then hangs on the gap and on the ratio of their times.

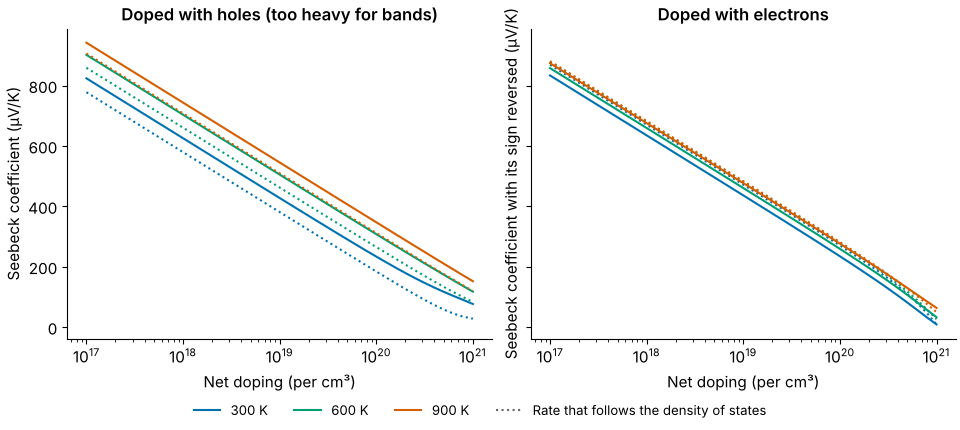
The Seebeck coefficient of LiErAlPbBr9 (F1) from its bands alone, for grains side by side. Solid lines give every carrier the same time between collisions, and dotted ones a rate of scattering in proportion to the density of states. Where the carriers are too heavy for bands, the values are only formal.

With holes, which are too heavy for band transport, so that these are formal values, BoltzTraP2's sums give the following, with S in μV/K:

| T (K) | Net doping per cm³ | Fermi level into the band (eV) | S xx | S yy | S zz | Mean S | Mean S in the second model | σ/τ (S/(m s)) |
| --- | --- | --- | --- | --- | --- | --- | --- | --- |
| 300 | 10¹⁷ | −0.196 | +831 | +820 | +931 | +824 | +778 | 6.06×10¹⁴ |
| 300 | 3×10¹⁷ | −0.168 | +737 | +725 | +837 | +729 | +683 | 1.82×10¹⁵ |
| 300 | 10¹⁸ | −0.137 | +633 | +622 | +733 | +626 | +579 | 6.06×10¹⁵ |
| 300 | 3×10¹⁸ | −0.108 | +538 | +527 | +639 | +531 | +485 | 1.82×10¹⁶ |
| 300 | 10¹⁹ | −0.077 | +435 | +423 | +536 | +428 | +381 | 6.02×10¹⁶ |
| 300 | 3×10¹⁹ | −0.047 | +341 | +329 | +442 | +334 | +287 | 1.78×10¹⁷ |
| 300 | 10²⁰ | −0.013 | +242 | +228 | +339 | +233 | +184 | 5.69×10¹⁷ |
| 300 | 3×10²⁰ | +0.024 | +159 | +143 | +237 | +150 | +94 | 1.51×10¹⁸ |
| 300 | 10²¹ | +0.079 | +90 | +70 | +94 | +76 | +28 | 3.65×10¹⁸ |
| 600 | 10¹⁷ | −0.451 | +908 | +897 | +951 | +902 | +859 | 3.64×10¹⁴ |
| 600 | 3×10¹⁷ | −0.394 | +814 | +802 | +856 | +807 | +764 | 1.09×10¹⁵ |
| 600 | 10¹⁸ | −0.332 | +710 | +699 | +753 | +703 | +660 | 3.63×10¹⁵ |
| 600 | 3×10¹⁸ | −0.275 | +615 | +604 | +658 | +609 | +566 | 1.09×10¹⁶ |
| 600 | 10¹⁹ | −0.212 | +512 | +500 | +555 | +505 | +462 | 3.62×10¹⁶ |
| 600 | 3×10¹⁹ | −0.155 | +417 | +406 | +460 | +411 | +368 | 1.08×10¹⁷ |
| 600 | 10²⁰ | −0.091 | +314 | +303 | +355 | +308 | +265 | 3.51×10¹⁷ |
| 600 | 3×10²⁰ | −0.029 | +222 | +211 | +257 | +215 | +174 | 9.84×10¹⁷ |
| 600 | 10²¹ | +0.051 | +122 | +114 | +147 | +117 | +83 | 2.66×10¹⁸ |
| 900 | 10¹⁷ | −0.726 | +947 | +937 | +995 | +942 | +906 | 2.47×10¹⁴ |
| 900 | 3×10¹⁷ | −0.641 | +852 | +843 | +901 | +847 | +812 | 7.42×10¹⁴ |
| 900 | 10¹⁸ | −0.548 | +749 | +739 | +798 | +744 | +708 | 2.47×10¹⁵ |
| 900 | 3×10¹⁸ | −0.463 | +654 | +644 | +703 | +649 | +613 | 7.42×10¹⁵ |
| 900 | 10¹⁹ | −0.369 | +550 | +541 | +600 | +545 | +509 | 2.47×10¹⁶ |
| 900 | 3×10¹⁹ | −0.283 | +456 | +446 | +505 | +451 | +415 | 7.37×10¹⁶ |
| 900 | 10²⁰ | −0.189 | +352 | +343 | +401 | +347 | +312 | 2.42×10¹⁷ |
| 900 | 3×10²⁰ | −0.099 | +258 | +249 | +307 | +253 | +218 | 6.92×10¹⁷ |
| 900 | 10²¹ | +0.009 | +156 | +147 | +208 | +152 | +119 | 1.97×10¹⁸ |

With four different tenths of the k-points left out of the fit, the mean S at 300 K and 10¹⁹ holes per cm³ is +427.5, +427.4, +427.5 and +428.0.

With electrons, BoltzTraP2's sums give the following, with S in μV/K:

| T (K) | Net doping per cm³ | Fermi level into the band (eV) | S xx | S yy | S zz | Mean S | Mean S in the second model | σ/τ (S/(m s)) |
| --- | --- | --- | --- | --- | --- | --- | --- | --- |
| 300 | 10¹⁷ | −0.204 | −836 | −798 | −761 | −833 | −869 | 1.06×10¹⁵ |
| 300 | 3×10¹⁷ | −0.175 | −742 | −704 | −667 | −739 | −774 | 3.18×10¹⁵ |
| 300 | 10¹⁸ | −0.144 | −638 | −600 | −563 | −635 | −670 | 1.06×10¹⁶ |
| 300 | 3×10¹⁸ | −0.116 | −543 | −505 | −468 | −540 | −576 | 3.18×10¹⁶ |
| 300 | 10¹⁹ | −0.084 | −439 | −401 | −364 | −436 | −472 | 1.06×10¹⁷ |
| 300 | 3×10¹⁹ | −0.055 | −344 | −307 | −267 | −341 | −376 | 3.17×10¹⁷ |
| 300 | 10²⁰ | −0.020 | −237 | −203 | −157 | −235 | −270 | 1.05×10¹⁸ |
| 300 | 3×10²⁰ | +0.022 | −134 | −112 | −46 | −132 | −166 | 3.12×10¹⁸ |
| 300 | 10²¹ | +0.145 | −8 | −68 | −9 | −9 | −9 | 8.49×10¹⁸ |
| 600 | 10¹⁷ | −0.436 | −859 | −873 | −797 | −858 | −878 | 9.65×10¹⁴ |
| 600 | 3×10¹⁷ | −0.379 | −764 | −778 | −702 | −763 | −784 | 2.90×10¹⁵ |
| 600 | 10¹⁸ | −0.317 | −660 | −675 | −599 | −659 | −680 | 9.65×10¹⁵ |
| 600 | 3×10¹⁸ | −0.260 | −566 | −580 | −504 | −565 | −585 | 2.89×10¹⁶ |
| 600 | 10¹⁹ | −0.197 | −462 | −476 | −400 | −461 | −481 | 9.64×10¹⁶ |
| 600 | 3×10¹⁹ | −0.139 | −366 | −382 | −305 | −365 | −386 | 2.88×10¹⁷ |
| 600 | 10²⁰ | −0.072 | −260 | −280 | −198 | −259 | −278 | 9.52×10¹⁷ |
| 600 | 3×10²⁰ | 0.000 | −158 | −193 | −100 | −157 | −173 | 2.76×10¹⁸ |
| 600 | 10²¹ | +0.129 | −31 | −116 | −65 | −33 | −26 | 6.92×10¹⁸ |
| 900 | 10¹⁷ | −0.683 | −874 | −922 | −842 | −874 | −881 | 7.94×10¹⁴ |
| 900 | 3×10¹⁷ | −0.597 | −779 | −828 | −748 | −779 | −786 | 2.38×10¹⁵ |
| 900 | 10¹⁸ | −0.504 | −675 | −724 | −644 | −675 | −682 | 7.93×10¹⁵ |
| 900 | 3×10¹⁸ | −0.419 | −581 | −630 | −549 | −581 | −587 | 2.38×10¹⁶ |
| 900 | 10¹⁹ | −0.325 | −477 | −526 | −446 | −477 | −483 | 7.92×10¹⁶ |
| 900 | 3×10¹⁹ | −0.238 | −382 | −432 | −351 | −382 | −388 | 2.36×10¹⁷ |
| 900 | 10²⁰ | −0.140 | −276 | −329 | −249 | −276 | −282 | 7.74×10¹⁷ |
| 900 | 3×10²⁰ | −0.042 | −177 | −238 | −159 | −177 | −179 | 2.19×10¹⁸ |
| 900 | 10²¹ | +0.100 | −62 | −144 | −100 | −64 | −50 | 5.41×10¹⁸ |

With four different tenths of the k-points left out of the fit, the mean S at 300 K and 10¹⁹ electrons per cm³ is −435.7, −435.6, −435.8 and −435.6.

### With calculated scattering

The power factor S²σ needs the time between collisions, which the calculation of the mobility gave state by state. The figure of merit is zT = S²σT/(κₑ + κₗ), where κₑ is the heat that the carriers conduct and κₗ the lattice's. The means are for grains side by side, which is the most that a polycrystal can conduct. In their Seebeck coefficient each direction counts by its conductivity, whereas AMSET's printout, shown with the mobility, has the plain mean. By convention here, the highest power factor is sought only where the Seebeck coefficient is at least 100 μV/K in size, and the highest zT at any doping. L = κₑ/σT is the Lorenz number, which tends to π²k²/3e² in a metal. The lattice's conductivity is the polymorph's mean from its phonons in the learned potential, with that calculation's limits, which grow when it is hot: 0.27 W/(m K) at 300 K, 0.22 W/(m K) at 600 K and 0.21 W/(m K) at 900 K.

With electrons at 300 K, the tensors that AMSET returned give:

| Electrons per cm³ | σ (S/cm) | S (μV/K) | S²σ (μW/(cm K²)) | κₑ (W/(m K)) | L (10⁻⁸ V²/K²) | zT |
| --- | --- | --- | --- | --- | --- | --- |
| 3×10¹⁷ | 0.0506 | −737 | 0.0275 | 2.05×10⁻⁵ | 1.35 | 0.0030 |
| 10¹⁸ | 0.164 | −636 | 0.0663 | 6.65×10⁻⁵ | 1.35 | 0.0072 |
| 3×10¹⁸ | 0.470 | −546 | 0.140 | 1.93×10⁻⁴ | 1.37 | 0.015 |
| 10¹⁹ | 1.48 | −447 | 0.295 | 6.15×10⁻⁴ | 1.39 | 0.032 |
| 3×10¹⁹ | 4.24 | −356 | 0.536 | 0.00179 | 1.41 | 0.058 |
| 10²⁰ | 13.8 | −253 | 0.886 | 0.00597 | 1.44 | 0.095 |
| 3×10²⁰ | 42.5 | −158 | 1.06 | 0.0188 | 1.48 | 0.11 |
| 10²¹ | 150 | −19 | 0.0559 | 0.0694 | 1.54 | 0.0049 |

The power factor peaks, between those rows, at 1.08 μW/(cm K²), with 2.4×10²⁰ electrons per cm³ and S = −179 μV/K. The coarser mesh gives 1.09. The figure of merit peaks, between those rows, at 0.112, with 2.3×10²⁰ electrons per cm³ and S = −185 μV/K. The coarser mesh gives 0.113. The best row has zT = 1.06×10⁻⁴ W/(m K²) × 300 K / (0.0188 + 0.275) W/(m K) = 0.11.

With electrons at 600 K, the tensors that AMSET returned give:

| Electrons per cm³ | σ (S/cm) | S (μV/K) | S²σ (μW/(cm K²)) | κₑ (W/(m K)) | L (10⁻⁸ V²/K²) | zT |
| --- | --- | --- | --- | --- | --- | --- |
| 3×10¹⁷ | 0.0242 | −778 | 0.0146 | 1.16×10⁻⁵ | 0.80 | 0.0040 |
| 10¹⁸ | 0.0800 | −675 | 0.0364 | 3.82×10⁻⁵ | 0.80 | 0.0099 |
| 3×10¹⁸ | 0.238 | −581 | 0.0802 | 1.13×10⁻⁴ | 0.79 | 0.022 |
| 10¹⁹ | 0.784 | −477 | 0.179 | 3.71×10⁻⁴ | 0.79 | 0.048 |
| 3×10¹⁹ | 2.32 | −382 | 0.340 | 0.00110 | 0.79 | 0.092 |
| 10²⁰ | 7.63 | −276 | 0.583 | 0.00364 | 0.80 | 0.16 |
| 3×10²⁰ | 22.7 | −173 | 0.682 | 0.0111 | 0.82 | 0.18 |
| 10²¹ | 62.0 | −35 | 0.0770 | 0.0338 | 0.91 | 0.018 |

The power factor peaks, between those rows, at 0.705 μW/(cm K²), with 2.3×10²⁰ electrons per cm³ and S = −201 μV/K. The coarser mesh gives 0.670. The figure of merit peaks, between those rows, at 0.184, with 2.3×10²⁰ electrons per cm³ and S = −201 μV/K. The coarser mesh gives 0.175. The best row has zT = 6.82×10⁻⁵ W/(m K²) × 600 K / (0.0111 + 0.221) W/(m K) = 0.18.

With electrons at 900 K, the tensors that AMSET returned give:

| Electrons per cm³ | σ (S/cm) | S (μV/K) | S²σ (μW/(cm K²)) | κₑ (W/(m K)) | L (10⁻⁸ V²/K²) | zT |
| --- | --- | --- | --- | --- | --- | --- |
| 3×10¹⁷ | 0.0136 | −790 | 0.00848 | 7.16×10⁻⁶ | 0.59 | 0.0036 |
| 10¹⁸ | 0.0450 | −687 | 0.0212 | 2.33×10⁻⁵ | 0.57 | 0.0091 |
| 3×10¹⁸ | 0.134 | −592 | 0.0471 | 6.89×10⁻⁵ | 0.57 | 0.020 |
| 10¹⁹ | 0.443 | −489 | 0.106 | 2.26×10⁻⁴ | 0.57 | 0.045 |
| 3×10¹⁹ | 1.31 | −394 | 0.203 | 6.65×10⁻⁴ | 0.56 | 0.087 |
| 10²⁰ | 4.26 | −288 | 0.353 | 0.00218 | 0.57 | 0.15 |
| 3×10²⁰ | 12.2 | −187 | 0.425 | 0.00650 | 0.59 | 0.18 |
| 10²¹ | 31.4 | −62 | 0.122 | 0.0210 | 0.74 | 0.047 |

The power factor peaks, between those rows, at 0.432 μW/(cm K²), with 2.4×10²⁰ electrons per cm³ and S = −207 μV/K. The coarser mesh gives 0.418. The figure of merit peaks, between those rows, at 0.180, with 2.4×10²⁰ electrons per cm³ and S = −207 μV/K. The coarser mesh gives 0.174. The best row has zT = 4.25×10⁻⁵ W/(m K²) × 900 K / (0.00650 + 0.210) W/(m K) = 0.18.

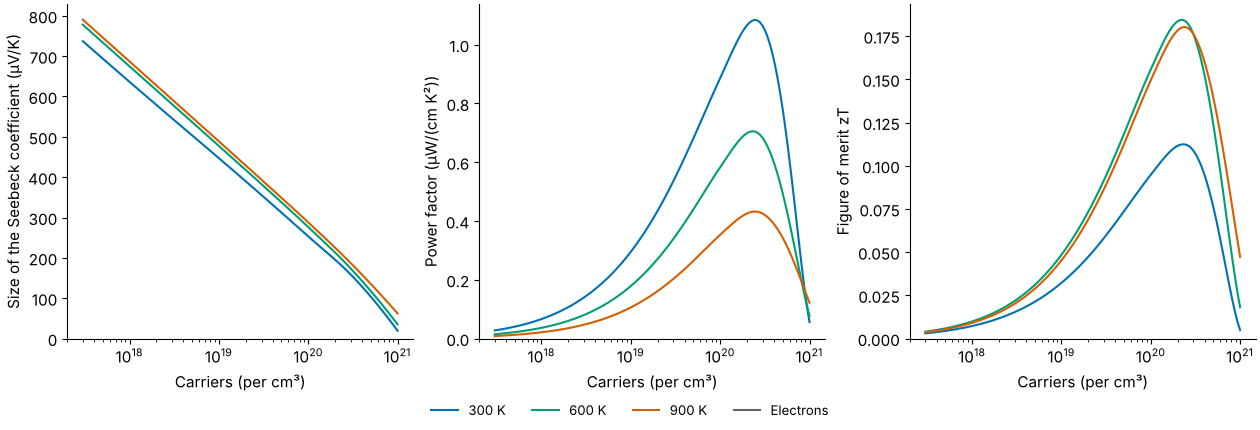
The Seebeck coefficient, power factor and figure of merit of LiErAlPbBr9 (F1) against doping, for grains side by side, with calculated scattering rates. Each curve ends at 10²¹ per cm³, or sooner where the Fermi level lies too deep in the band for these sums. The free path is too short for the Boltzmann equation for electrons at 300, 600 and 900 K.

### Limits

The error bar on a Seebeck coefficient from the bands alone is its largest change when a tenth of the k-points is left out of the fit. An error bar on a value with calculated scattering is its change on a coarser mesh. That covers the sampling alone, and not the functional or the model. The electrons' coupling to polar phonons is α = 6.1, and AMSET's rates are only of the first order in it, so their mobility from the Boltzmann equation is rough. Along [−1 0 2] and [0 1 0] the electrons' mass is over 3, so their motion that way would be by hopping, and band transport's values along it aren't to be believed. At 300, 600 and 900 K the electrons' free path is no more than an atomic spacing, so the Boltzmann equation fails there, with all that rests on it. Spin–orbit coupling is left out of F1-1, though heavy elements make up much of a band edge in the run that relaxed the cell, so that side's mass is uncertain. The 4f electrons are held in the core, so their levels and moments, which may trap or scatter carriers, are left out. No power factor is given for holes. The holes' conductivity mass is over 3 electron masses, so they would go only about an atomic spacing between collisions, and band transport doesn't describe them. The holes are so heavy that they may hop, and the Seebeck coefficient of a band then doesn't apply. The error bar on zT also has that of the lattice's conductivity, 14% at 300 K and taken as the same share when hot, added in quadrature. A power factor is only as good as the mobility, whose limits it shares, and so is zT. The bands are taken as rigid, and as they are at 0 K. Whether the crystal can be doped so far, or survives these temperatures, isn't decided here.
